# Fermi surface and conduction: Li20Zr2Ti, polymorph F2

The bands are VASP's, in r²SCAN, with a Hubbard U where the polymorph has one.

Li20Zr2Ti is treated as an alloy, with no charges.

## Fermi surface and conduction of Li20Zr2Ti (F2)

The values are those of state F2-1, which stands for the polymorph.

The cell, in Å, is the one relaxed in r²SCAN+rVV10, with 46 atoms. Tensors are in its Cartesian frame.

```
    3.0398     0.0000     0.0000
    1.4507     5.6972     0.0000
    0.2642     0.4057    54.9358
```

The density was found in r²SCAN without spin polarisation or U, in VASP, with plane waves to 500 eV on an 11×6×2 mesh. The levels were then calculated on a 22×12×4 mesh, at 532 distinct points, and BoltzTraP2's Fourier series carried them to a 165×99×9 one. The series was made smooth as if the cell were 22 Å long, since the dispersion along a longer one would fade between the calculated points. All that took 5084 s on 60 CPUs (AMD EPYC). These are the levels of the 8 bands that come nearest to the Fermi level, in eV from VASP's value of it, at the 120 points where one is nearest.

| k | Band 85 | Band 86 | Band 87 | Band 88 | Band 92 | Band 100 | Band 102 | Band 103 |
| --- | --- | --- | --- | --- | --- | --- | --- | --- |
| (0.273, 0, 0.25) | −0.926 | −0.835 | −0.763 | −0.530 | 0.000 | 0.383 | 0.522 | 0.657 |
| (−0.136, 0.25, 0.25) | −1.664 | −1.530 | −1.510 | −1.481 | −1.142 | −0.400 | −0.205 | 0.000 |
| (0.227, 0.333, 0.25) | −1.049 | −0.897 | −0.881 | −0.837 | −0.667 | 0.000 | 0.194 | 0.218 |
| (−0.455, 0.333, 0.25) | −0.044 | 0.000 | 0.048 | 0.063 | 0.166 | 0.462 | 0.568 | 0.652 |
| (0.045, −0.083, 0.25) | −1.245 | −1.120 | −1.063 | −0.818 | −0.696 | −0.127 | 0.000 | 0.083 |
| (−0.455, 0.25, 0.5) | −0.054 | −0.010 | 0.000 | 0.082 | 0.143 | 0.454 | 0.581 | 0.664 |
| (0.045, 0.167, 0) | −1.279 | −1.194 | −1.075 | −1.033 | −0.842 | −0.222 | −0.016 | −0.001 |
| (0.409, 0.167, 0) | −0.594 | −0.416 | −0.333 | −0.077 | 0.494 | 1.300 | 1.412 | 1.421 |
| (0.5, 0.167, 0) | 0.001 | 0.017 | 0.036 | 0.075 | 0.253 | 0.759 | 0.891 | 0.910 |
| (−0.409, 0.167, 0) | −0.238 | −0.133 | −0.096 | −0.081 | 0.110 | 0.610 | 0.770 | 0.775 |
| (−0.227, 0.25, 0) | −1.383 | −1.261 | −1.251 | −1.230 | −0.918 | −0.149 | 0.062 | 0.137 |
| (0.045, 0, 0.25) | −1.291 | −1.099 | −1.046 | −0.777 | −0.261 | −0.009 | 0.018 | 0.039 |
| (0.091, 0.083, 0.25) | −1.276 | −1.034 | −0.961 | −0.720 | −0.288 | 0.045 | 0.150 | 0.198 |
| (0.5, 0.417, 0.25) | −0.086 | −0.062 | −0.054 | 0.001 | 0.195 | 0.773 | 0.839 | 0.907 |
| (0.182, 0.5, 0.25) | −1.666 | −1.566 | −1.493 | −1.449 | −1.116 | −0.351 | −0.123 | 0.001 |
| (0.364, −0.167, 0.25) | −0.517 | −0.466 | −0.453 | −0.414 | −0.111 | 0.484 | 0.658 | 0.731 |
| (0.5, −0.167, 0.25) | 0.001 | 0.018 | 0.039 | 0.071 | 0.283 | 0.749 | 0.866 | 0.939 |
| (−0.455, −0.167, 0.25) | −0.269 | −0.183 | 0.001 | 0.090 | 0.528 | 1.035 | 1.143 | 1.206 |
| (0.182, 0, 0.5) | −0.997 | −0.933 | −0.709 | −0.631 | −0.252 | 0.177 | 0.293 | 0.397 |
| (0.273, 0.167, 0.5) | −0.949 | −0.916 | −0.612 | −0.531 | 0.040 | 0.739 | 0.841 | 0.882 |
| (0.364, 0.333, 0.5) | −0.640 | −0.538 | −0.418 | −0.335 | 0.433 | 0.806 | 1.005 | 1.019 |
| (0.182, 0.333, 0) | −1.251 | −1.197 | −1.160 | −1.061 | −0.814 | −0.160 | 0.002 | 0.099 |
| (0.182, 0.5, 0) | −1.624 | −1.592 | −1.543 | −1.451 | −1.141 | −0.359 | −0.136 | −0.002 |
| (−0.364, 0, 0.25) | −0.658 | −0.490 | −0.459 | −0.279 | 0.397 | 0.799 | 0.953 | 1.001 |
| (−0.227, 0.167, 0.25) | −1.158 | −1.132 | −1.112 | −1.054 | −0.768 | 0.002 | 0.110 | 0.151 |
| (0.182, 0.333, 0.25) | −1.257 | −1.194 | −1.157 | −1.069 | −0.849 | −0.152 | −0.002 | 0.100 |
| (0.455, −0.417, 0.25) | 0.002 | 0.025 | 0.116 | 0.159 | 0.261 | 0.500 | 0.660 | 0.720 |
| (0.136, −0.333, 0.25) | −1.771 | −1.739 | −1.699 | −1.609 | −1.278 | −0.474 | −0.253 | −0.114 |
| (0.5, −0.333, 0.25) | 0.002 | 0.085 | 0.099 | 0.112 | 0.295 | 0.689 | 0.809 | 0.901 |
| (0.091, 0.083, 0.5) | −1.233 | −1.037 | −0.963 | −0.733 | −0.291 | 0.038 | 0.154 | 0.199 |
| (0.091, 0.25, 0.5) | −1.375 | −1.333 | −1.326 | −1.216 | −0.963 | −0.237 | −0.108 | −0.002 |
| (−0.364, 0.25, 0.5) | −0.717 | −0.679 | −0.606 | −0.546 | −0.237 | 0.396 | 0.571 | 0.650 |
| (0.5, 0.417, 0.5) | −0.095 | −0.053 | −0.040 | −0.002 | 0.228 | 0.766 | 0.829 | 0.913 |
| (−0.455, 0.333, 0) | −0.017 | 0.003 | 0.020 | 0.068 | 0.163 | 0.482 | 0.572 | 0.640 |
| (−0.455, 0.417, 0) | −0.003 | 0.043 | 0.080 | 0.160 | 0.262 | 0.510 | 0.662 | 0.694 |
| (0.318, 0.083, 0.25) | −0.870 | −0.706 | −0.624 | −0.373 | 0.234 | 0.867 | 1.014 | 1.058 |
| (0.318, 0.25, 0.25) | −0.894 | −0.723 | −0.535 | −0.439 | 0.194 | 0.759 | 0.865 | 0.987 |
| (−0.455, −0.417, 0.25) | −0.275 | −0.074 | −0.003 | 0.205 | 0.441 | 0.863 | 0.909 | 0.938 |
| (0.364, −0.25, 0.25) | −0.722 | −0.651 | −0.632 | −0.569 | −0.291 | 0.416 | 0.560 | 0.645 |
| (0.455, −0.25, 0.25) | −0.054 | −0.003 | 0.029 | 0.073 | 0.153 | 0.472 | 0.565 | 0.648 |
| (−0.318, −0.25, 0.25) | −0.844 | −0.707 | −0.612 | −0.381 | 0.243 | 0.751 | 0.876 | 0.964 |
| (0.091, 0, 0) | −1.299 | −1.026 | −0.988 | −0.677 | −0.305 | 0.047 | 0.152 | 0.209 |
| (0.045, 0.083, 0) | −1.327 | −1.097 | −1.045 | −0.775 | −0.489 | −0.077 | 0.048 | 0.115 |
| (0.318, 0.417, 0) | −0.826 | −0.659 | −0.494 | −0.466 | −0.262 | 0.392 | 0.492 | 0.594 |
| (−0.136, 0.417, 0) | −1.870 | −1.790 | −1.724 | −1.679 | −1.295 | −0.544 | −0.257 | −0.181 |
| (−0.045, 0, 0.25) | −1.308 | −1.100 | −1.028 | −0.794 | −0.260 | −0.022 | 0.017 | 0.036 |
| (0.5, 0.083, 0.25) | −0.155 | −0.103 | −0.078 | −0.045 | 0.227 | 0.843 | 0.955 | 0.995 |
| (0, 0.167, 0.25) | −1.354 | −1.255 | −1.235 | −1.190 | −0.940 | −0.340 | −0.078 | −0.004 |
| (0.5, 0.25, 0.25) | 0.004 | 0.116 | 0.195 | 0.223 | 0.305 | 0.665 | 0.808 | 0.916 |
| (−0.227, 0.333, 0.25) | −1.477 | −1.401 | −1.349 | −1.258 | −0.990 | −0.184 | 0.004 | 0.085 |
| (−0.364, −0.25, 0.25) | −0.726 | −0.524 | −0.507 | −0.357 | 0.315 | 1.074 | 1.173 | 1.216 |
| (−0.273, −0.25, 0.25) | −0.934 | −0.855 | −0.725 | −0.518 | 0.004 | 0.378 | 0.569 | 0.682 |
| (0.045, 0, 0.5) | −1.274 | −1.109 | −1.024 | −0.808 | −0.261 | −0.025 | 0.018 | 0.037 |
| (−0.273, 0.083, 0.5) | −0.958 | −0.860 | −0.718 | −0.515 | −0.334 | 0.204 | 0.403 | 0.433 |
| (−0.091, 0.167, 0.5) | −1.387 | −1.350 | −1.343 | −1.232 | −0.974 | −0.243 | −0.123 | −0.004 |
| (−0.455, 0.333, 0.5) | −0.050 | 0.004 | 0.034 | 0.092 | 0.145 | 0.437 | 0.597 | 0.653 |
| (0.227, 0.417, 0.5) | −1.245 | −1.189 | −1.170 | −1.133 | −0.813 | −0.027 | 0.056 | 0.119 |
| (0.455, 0.5, 0.5) | −0.152 | 0.004 | 0.081 | 0.174 | 0.346 | 0.687 | 0.737 | 0.797 |
| (0.045, 0, 0) | −1.340 | −1.088 | −1.052 | −0.759 | −0.259 | −0.007 | 0.016 | 0.037 |
| (0.5, 0.083, 0) | −0.149 | −0.101 | −0.076 | −0.057 | 0.197 | 0.843 | 0.934 | 1.015 |
| (0.409, 0.25, 0) | −0.597 | −0.407 | −0.336 | −0.088 | 0.497 | 1.251 | 1.302 | 1.344 |
| (−0.364, 0.25, 0) | −0.730 | −0.645 | −0.590 | −0.569 | −0.262 | 0.452 | 0.533 | 0.660 |
| (0.136, 0, 0.25) | −1.138 | −0.946 | −0.893 | −0.563 | −0.279 | 0.131 | 0.236 | 0.315 |
| (0.364, 0.083, 0.25) | −0.707 | −0.539 | −0.487 | −0.335 | 0.336 | 1.057 | 1.127 | 1.215 |
| (−0.091, 0.167, 0.25) | −1.371 | −1.332 | −1.291 | −1.257 | −0.947 | −0.239 | −0.129 | 0.005 |
| (0.318, 0.333, 0.25) | −0.882 | −0.705 | −0.519 | −0.381 | 0.013 | 0.494 | 0.704 | 0.738 |
| (0.455, −0.333, 0.25) | −0.025 | −0.005 | 0.030 | 0.075 | 0.149 | 0.458 | 0.610 | 0.627 |
| (0, −0.083, 0.25) | −1.274 | −1.119 | −1.096 | −0.814 | −0.632 | −0.131 | 0.005 | 0.103 |
| (0.5, 0.167, 0.5) | −0.005 | 0.011 | 0.042 | 0.064 | 0.285 | 0.729 | 0.839 | 0.969 |
| (−0.227, 0.25, 0.5) | −1.354 | −1.335 | −1.255 | −1.200 | −0.884 | −0.169 | 0.061 | 0.140 |
| (0.136, 0, 0) | −1.180 | −0.957 | −0.873 | −0.565 | −0.280 | 0.124 | 0.261 | 0.319 |
| (0.5, 0, 0) | −0.183 | −0.158 | −0.137 | −0.054 | 0.204 | 0.840 | 1.007 | 1.075 |
| (−0.273, 0.333, 0) | −1.297 | −1.241 | −1.156 | −1.096 | −0.843 | −0.006 | 0.202 | 0.228 |
| (0.091, 0.417, 0) | −1.927 | −1.831 | −1.799 | −1.660 | −1.339 | −0.488 | −0.336 | −0.204 |
| (0.318, 0.5, 0) | −0.867 | −0.831 | −0.789 | −0.744 | −0.447 | 0.226 | 0.469 | 0.492 |
| (0.091, 0, 0.25) | −1.238 | −1.022 | −1.000 | −0.689 | −0.299 | 0.038 | 0.156 | 0.207 |
| (−0.091, 0, 0.25) | −1.272 | −1.035 | −0.958 | −0.725 | −0.310 | 0.046 | 0.149 | 0.207 |
| (−0.273, 0.083, 0.25) | −0.937 | −0.835 | −0.716 | −0.521 | −0.367 | 0.183 | 0.367 | 0.436 |
| (0.409, 0.167, 0.25) | −0.602 | −0.449 | −0.301 | −0.085 | 0.465 | 1.306 | 1.396 | 1.413 |
| (0.182, 0.25, 0.25) | −1.032 | −0.962 | −0.828 | −0.760 | −0.556 | −0.006 | 0.085 | 0.300 |
| (−0.409, 0.333, 0.25) | −0.417 | −0.391 | −0.272 | −0.245 | −0.006 | 0.519 | 0.661 | 0.704 |
| (−0.136, 0.333, 0.25) | −1.809 | −1.721 | −1.636 | −1.588 | −1.240 | −0.514 | −0.239 | −0.143 |
| (−0.364, 0.5, 0.25) | −0.560 | −0.461 | −0.405 | −0.363 | −0.080 | 0.470 | 0.652 | 0.784 |
| (−0.182, 0.5, 0.25) | −1.645 | −1.587 | −1.528 | −1.462 | −1.161 | −0.362 | −0.098 | −0.006 |
| (0.045, −0.167, 0.25) | −1.351 | −1.330 | −1.288 | −1.235 | −0.987 | −0.310 | −0.097 | −0.006 |
| (0.045, 0.083, 0.5) | −1.273 | −1.098 | −1.036 | −0.804 | −0.490 | −0.051 | 0.038 | 0.123 |
| (0.182, 0.333, 0.5) | −1.241 | −1.205 | −1.134 | −1.126 | −0.834 | −0.197 | 0.048 | 0.069 |
| (0.455, 0.333, 0.5) | −0.264 | −0.185 | −0.006 | 0.128 | 0.551 | 1.002 | 1.048 | 1.063 |
| (−0.091, 0.333, 0.5) | −1.932 | −1.818 | −1.745 | −1.678 | −1.324 | −0.483 | −0.318 | −0.227 |
| (−0.273, 0.417, 0.5) | −1.267 | −1.208 | −1.188 | −1.083 | −0.819 | 0.006 | 0.197 | 0.210 |
| (0.455, 0.083, 0) | −0.278 | −0.164 | −0.007 | 0.131 | 0.448 | 0.996 | 1.108 | 1.125 |
| (0, 0.167, 0) | −1.293 | −1.271 | −1.239 | −1.184 | −0.949 | −0.287 | −0.077 | −0.007 |
| (0.5, 0.417, 0) | −0.090 | −0.071 | −0.044 | −0.007 | 0.220 | 0.760 | 0.853 | 0.887 |
| (0.136, 0.5, 0) | −1.784 | −1.765 | −1.679 | −1.658 | −1.283 | −0.506 | −0.282 | −0.127 |
| (0.318, 0, 0.25) | −0.852 | −0.719 | −0.560 | −0.394 | 0.205 | 0.591 | 0.727 | 0.888 |
| (−0.364, 0.167, 0.25) | −0.586 | −0.460 | −0.420 | −0.364 | −0.149 | 0.511 | 0.669 | 0.739 |
| (−0.364, 0.25, 0.25) | −0.726 | −0.664 | −0.572 | −0.527 | −0.216 | 0.392 | 0.589 | 0.635 |
| (−0.273, 0.333, 0.25) | −1.280 | −1.239 | −1.189 | −1.094 | −0.838 | −0.007 | 0.191 | 0.212 |
| (0.318, 0.417, 0.25) | −0.796 | −0.676 | −0.523 | −0.469 | −0.248 | 0.399 | 0.475 | 0.601 |
| (0.409, 0.5, 0.25) | −0.354 | −0.193 | −0.093 | 0.007 | 0.255 | 0.742 | 0.796 | 0.858 |
| (−0.409, −0.25, 0.25) | −0.599 | −0.456 | −0.290 | −0.107 | 0.467 | 1.265 | 1.282 | 1.342 |
| (0.5, −0.083, 0.25) | −0.140 | −0.107 | −0.073 | −0.039 | 0.183 | 0.843 | 0.933 | 1.022 |
| (0.273, 0.083, 0.5) | −0.961 | −0.898 | −0.645 | −0.537 | 0.033 | 0.690 | 0.821 | 0.855 |
| (−0.136, 0.25, 0.5) | −1.638 | −1.577 | −1.564 | −1.425 | −1.135 | −0.394 | −0.236 | −0.007 |
| (−0.455, 0.25, 0) | −0.052 | 0.008 | 0.041 | 0.066 | 0.155 | 0.457 | 0.594 | 0.636 |
| (−0.091, 0.333, 0) | −1.933 | −1.845 | −1.797 | −1.671 | −1.348 | −0.493 | −0.348 | −0.198 |
| (0.409, 0.083, 0.25) | −0.556 | −0.402 | −0.342 | −0.114 | 0.479 | 1.142 | 1.193 | 1.240 |
| (0.455, 0.333, 0.25) | −0.244 | −0.203 | 0.008 | 0.110 | 0.531 | 0.976 | 1.058 | 1.073 |
| (0.091, 0, 0.5) | −1.230 | −1.036 | −0.966 | −0.731 | −0.313 | 0.040 | 0.153 | 0.205 |
| (0.227, 0.25, 0.5) | −1.068 | −0.794 | −0.742 | −0.625 | −0.323 | 0.167 | 0.295 | 0.424 |
| (0.045, 0.333, 0.5) | −1.852 | −1.783 | −1.765 | −1.610 | −1.313 | −0.491 | −0.275 | −0.164 |
| (−0.409, 0.333, 0.5) | −0.403 | −0.373 | −0.284 | −0.269 | 0.008 | 0.548 | 0.685 | 0.709 |
| (0.091, 0.417, 0.5) | −1.934 | −1.807 | −1.746 | −1.671 | −1.320 | −0.478 | −0.310 | −0.229 |
| (0.364, 0.5, 0.5) | −0.613 | −0.407 | −0.398 | −0.359 | −0.091 | 0.523 | 0.663 | 0.740 |
| (0.5, 0.5, 0) | −0.134 | −0.130 | −0.102 | −0.026 | 0.224 | 0.754 | 0.878 | 0.919 |
| (0.136, 0.083, 0.25) | −1.180 | −0.947 | −0.869 | −0.596 | −0.193 | 0.228 | 0.262 | 0.275 |
| (−0.182, 0.333, 0.25) | −1.668 | −1.579 | −1.507 | −1.450 | −1.116 | −0.364 | −0.135 | 0.009 |
| (0.136, −0.417, 0.25) | −1.883 | −1.731 | −1.723 | −1.679 | −1.300 | −0.530 | −0.270 | −0.172 |
| (0.409, −0.333, 0.25) | −0.382 | −0.364 | −0.312 | −0.278 | 0.009 | 0.578 | 0.667 | 0.709 |
| (0.182, 0.5, 0.5) | −1.692 | −1.551 | −1.505 | −1.457 | −1.109 | −0.360 | −0.089 | 0.009 |

For the density VASP printed:

```
       N       E                     dE             d eps       ncg     rms          rms(c)
DAV:   1    -0.767886861805E+03   -0.76789E+03   -0.10771E+03 33810   0.796E+01    0.597E+01
DAV:   2    -0.283712832262E+03    0.48417E+03   -0.41496E+02 30405   0.278E+01    0.182E+01
DAV:   3    -0.295814862413E+03   -0.12102E+02   -0.18383E+02 31695   0.330E+01    0.211E+01
DAV:   4    -0.295439677826E+03    0.37518E+00   -0.52876E+01 33090   0.239E+01    0.146E+01
DAV:   5    -0.292807745767E+03    0.26319E+01   -0.11114E+01 34290   0.956E+00    0.107E+01
DAV:   6    -0.294377868169E+03   -0.15701E+01   -0.47332E+00 32790   0.746E+00    0.107E+01
DAV:   7    -0.294885819486E+03   -0.50795E+00   -0.16692E+01 32775   0.157E+01    0.807E+00
DAV:   8    -0.293277382095E+03    0.16084E+01   -0.13110E+01 33555   0.557E+00    0.245E+00
DAV:   9    -0.293187221426E+03    0.90161E-01   -0.24927E+00 31530   0.303E+00    0.201E+00
DAV:  10    -0.293138094105E+03    0.49127E-01   -0.19616E-01 31620   0.167E+00    0.832E-01
DAV:  11    -0.293141266475E+03   -0.31724E-02   -0.80489E-02 32730   0.577E-01    0.598E-01
DAV:  12    -0.293136235651E+03    0.50308E-02   -0.53104E-02 34005   0.561E-01    0.301E-01
DAV:  13    -0.293134427266E+03    0.18084E-02   -0.28485E-02 31605   0.258E-01    0.198E-01
DAV:  14    -0.293133952310E+03    0.47496E-03   -0.46303E-03 29580   0.184E-01    0.703E-02
DAV:  15    -0.293133646410E+03    0.30590E-03   -0.52816E-04 28995   0.106E-01    0.257E-02
DAV:  16    -0.293133563812E+03    0.82598E-04   -0.24697E-04 17175   0.427E-02    0.210E-02
DAV:  17    -0.293133594367E+03   -0.30555E-04   -0.16988E-04 16095   0.439E-02    0.905E-03
DAV:  18    -0.293133618363E+03   -0.23996E-04   -0.14263E-05 15495   0.224E-02    0.417E-03
DAV:  19    -0.293133607368E+03    0.10995E-04   -0.75968E-06 14835   0.245E-02    0.186E-03
DAV:  20    -0.293133603031E+03    0.43374E-05   -0.36441E-06 14280   0.149E-02
   1 F= -.29313360E+03 E0= -.29307225E+03  d E =-.122713E+00
```

### The Fermi surface

Counting the electrons on the fine mesh at 300 K puts the Fermi level +1 meV from VASP's. The sheets are:

| Band | Share of the zone filled | States per eV and cell | Speed (10⁶ m/s) | Width (eV) |
| --- | --- | --- | --- | --- |
| 84 | 0.995 | 0.284 | 0.24 | 2.22 |
| 85 | 0.981 | 0.630 | 0.29 | 2.17 |
| 86 | 0.956 | 0.924 | 0.34 | 2.20 |
| 87 | 0.916 | 1.25 | 0.40 | 2.19 |
| 88 | 0.862 | 1.02 | 0.48 | 2.11 |
| 89 | 0.820 | 0.972 | 0.48 | 2.18 |
| 90 | 0.773 | 1.06 | 0.43 | 2.19 |
| 91 | 0.715 | 1.07 | 0.44 | 2.12 |
| 92 | 0.667 | 0.952 | 0.47 | 2.12 |
| 93 | 0.639 | 0.893 | 0.51 | 2.12 |
| 94 | 0.616 | 0.895 | 0.51 | 2.12 |
| 95 | 0.588 | 0.731 | 0.61 | 2.11 |
| 96 | 0.559 | 0.862 | 0.52 | 2.04 |
| 97 | 0.533 | 0.887 | 0.50 | 2.15 |
| 98 | 0.492 | 1.03 | 0.44 | 1.99 |
| 99 | 0.448 | 1.24 | 0.36 | 2.08 |
| 100 | 0.404 | 1.39 | 0.33 | 1.99 |
| 101 | 0.345 | 1.68 | 0.28 | 1.93 |
| 102 | 0.280 | 1.80 | 0.27 | 1.91 |
| 103 | 0.203 | 1.62 | 0.26 | 1.84 |
| 104 | 0.132 | 1.43 | 0.24 | 1.72 |
| 105 | 0.073 | 1.04 | 0.22 | 1.68 |
| 106 | 0.004 | 0.313 | 0.14 | 1.51 |

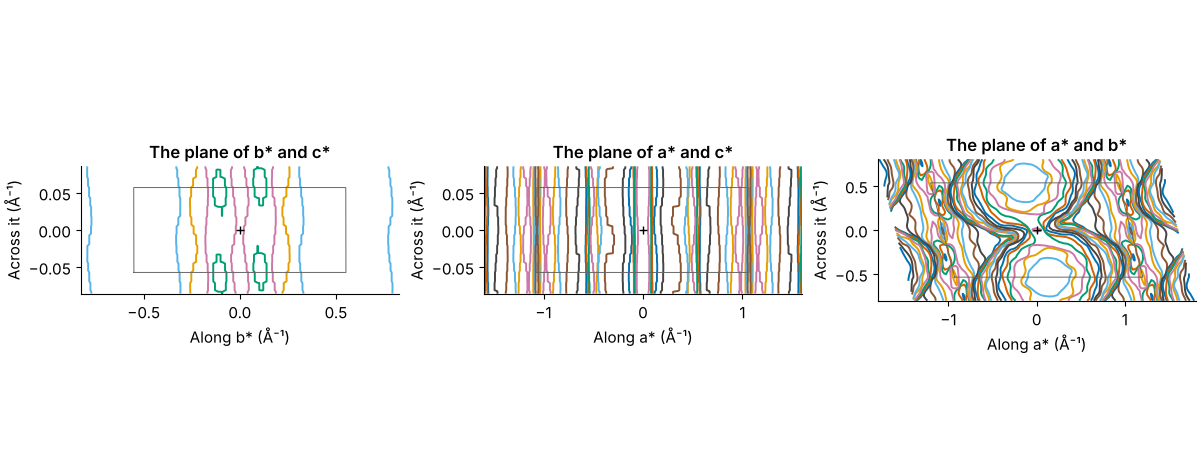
The Fermi surface of Li20Zr2Ti (F2), cut by three planes through Γ, which the cross marks. The grey outline is one cell of the reciprocal lattice, whose a*, b* and c* lie along the Cartesian directions (0.97, −0.25, 0.00), (0.00, 1.00, −0.01) and (0.00, 0.00, 1.00). A long, thin plane is stretched, so its two axes have different scales. Colours tell neighbouring bands apart, and repeat.

### Conduction

With one time τ between collisions, σ/τ = e² ∑ vv (−∂f/∂E) over a unit volume. At 300 K, in 10¹⁹ S/(m s), it is:

```
   34.440     0.587     0.094
    0.587    21.804     0.102
    0.094     0.102     5.924
```

Each principal value gives a plasma energy ħ√(σ/τε₀). With one free path λ instead, σ/λ is the same sum with each term over its speed. In 10¹⁴ S/m² it is:

```
    7.926     0.128     0.014
    0.128     4.775     0.023
    0.014     0.023     1.694
```

23 bands cross the Fermi level, with 0.52 states per eV and atom and a root mean square speed of 0.39×10⁶ m/s. The unscreened plasma energies along the principal axes are 1.7, 3.3 and 4.1 eV. The product of the resistivity and the free path is 21×10⁻¹⁶ Ω m², the inverse of the mean σ/λ, which is for grains side by side.

| T (K) | Fermi level (meV) | States per eV and atom | σ/τ (S/(m s)) | σ/τ on the coarser mesh | S (μV/K) | S on the coarser mesh |
| --- | --- | --- | --- | --- | --- | --- |
| 300 | +1 | 0.523 | 2.07×10²⁰ | 1.55×10²⁰ | +3.2 | +4.5 |
| 600 | −2 | 0.527 | 2.09×10²⁰ | 1.57×10²⁰ | +6.2 | +8.7 |
| 900 | −5 | 0.528 | 2.13×10²⁰ | 1.60×10²⁰ | +9.2 | +12.5 |

### Limits

Two bands touch within 0.1 eV of the Fermi level. The Fourier series rounds that crossing, which tends to make the density of states too high and the speeds too low. A mesh twice as coarse, on the same density, changes the mean σ/τ by 25%, and a Fourier series smooths the places where bands cross. Spin–orbit coupling is left out. The time between collisions wasn't calculated, since that needs the coupling to phonons, so no resistivity is predicted. One time for all carriers often gives a metal's Seebeck coefficient the wrong sign.
